# Surface energies, cleavage and equilibrium shape: Ba3Ta4Ga13, polymorph S3

Ba3Ta4Ga13 is treated as an alloy, with no charges.

## Set-up

The slabs are cut from polymorph S3, as DFT relaxed it. Miller indices refer to the conventional Cm cell with a = 47.786, b = 4.431 and c = 8.123 Å, α = 90.0°, β = 93.7° and γ = 90.0°.

A face's energy γ is what it costs to make a unit of its area, found from a slab with two faces: γ = (E_slab − N e_crystal)/2A, where the slab has N atoms and A is the area of one side. It sets which faces a crystal shows, where it cleaves, and how much small particles or thin films pay for their surface.

The many faces and cuts are ranked first in PET-MAD, an open machine-learned potential trained on r²SCAN, with the D3 dispersion correction added. The faces tried are the lattice's densest planes and those whose planes of atoms lie furthest apart. Each is cut between every two planes of atoms, through a plane whose atoms can be shared between the two sides, and along the path that breaks the weakest bonds, which needn't be flat. Every slab has the crystal's own composition. The lowest cuts are relaxed with their middle held, first in their own symmetry and then after a random shake of 0.1 Å.

## The ranking in PET-MAD

| Face | Spacing of lattice planes (Å) | Widest empty space between planes of atoms (Å) | Faces of its kind, with their opposites |
| --- | --- | --- | --- |
| (100) | 23.84 | 2.31 | 2 |
| (001) | 8.11 | 0.48 | 2 |
| (2 0 −1) | 7.83 | 0.65 | 2 |
| (201) | 7.53 | 0.48 | 2 |
| (4 0 −1) | 6.91 | 0.83 | 2 |
| (401) | 6.51 | 0.72 | 2 |
| (6 0 −1) | 5.87 | 0.57 | 2 |
| (601) | 5.50 | 0.42 | 2 |
| (8 0 −1) | 4.96 | 0.48 | 2 |
| (801) | 4.66 | 0.46 | 2 |
| (010) | 2.22 | 2.22 | 2 |
| (1 1 −3) | 2.31 | 0.97 | 4 |
| (803) | 2.40 | 0.80 | 2 |

For the cuts that were relaxed the program returned the following, with energies in J/m². Each relaxation has at most 90 steps, and a shake is kept only if it gains over 0.02 J/m² and 4%. A result is rejected if an atom moves over 3 Å, atoms come too close, the slab swells by 2.4 Å or its surface energy falls below −0.03 J/m², which may also drop a real reconstruction. Broken bonds are counted for one surface cell, whose area is given. A bond's cutoff is put in the widest gap among that pair's distances in the crystal, between 1.15 and 1.4 times the shortest, which gives 5.60 Å for Ba–Ba, 3.71 Å for Ba–Ga, 4.74 Å for Ba–Ta, 3.44 Å for Ga–Ga, 3.38 Å for Ga–Ta and 3.72 Å for Ta–Ta.

| Face | Atoms | Area (Å²) | Like sides | Broken bonds | Largest move (Å) | As cut | Relaxed | Shaken |
| --- | --- | --- | --- | --- | --- | --- | --- | --- |
| (100) | 40 | 36.0 | no | 2 Ba–Ba, 9 Ba–Ga, 2 Ga–Ga | 0.36 | 0.817 | 0.726 | 0.726 |
| (100) | 40 | 36.0 | no | 8 Ba–Ga, 2 Ba–Ba, 2 Ga–Ga | 0.23 | 0.903 | 0.836 | 0.836 |
| (100) | 80 | 72.0 | no | 9 Ba–Ba, 18 Ba–Ga | 0.38 | 0.960 | 0.884 | 0.884 |
| (100) | 80 | 72.0 | no | 9 Ba–Ba, 18 Ba–Ga | 0.35 | 0.965 | 0.893 | 0.893 |
| (100) | 40 | 36.0 | no | 6 Ba–Ba, 8 Ba–Ga | 0.36 | 0.988 | 0.901 | 0.901 |
| (100) | 40 | 36.0 | no | 1 Ba–Ba, 10 Ba–Ga | 0.28 | 1.035 | 0.989 | 0.990 |
| (401) | 80 | 131.8 | no | 7 Ga–Ta, 11 Ga–Ga, 6 Ba–Ba, 26 Ba–Ga, 1 Ba–Ta, 4 Ta–Ta | 2.98 | 1.317 | 1.147 | 1.147 |
| (401) | 80 | 131.8 | no | 10 Ga–Ta, 9 Ga–Ga, 25 Ba–Ga, 4 Ta–Ta, 3 Ba–Ta, 6 Ba–Ba | 0.98 | 1.308 | 1.172 | 1.172 |
| (4 0 −1) | 80 | 124.1 | no | 21 Ba–Ga, 6 Ga–Ga, 6 Ga–Ta, 6 Ba–Ba, 6 Ta–Ta, 3 Ba–Ta | 0.51 | 1.336 | 1.226 | 1.226 |
| (201) | 160 | 228.0 | no | 38 Ba–Ga, 18 Ga–Ga, 14 Ga–Ta, 8 Ba–Ba, 2 Ba–Ta, 8 Ta–Ta | 1.10 | 1.363 | 1.229 | 1.229 |
| (201) | 80 | 114.0 | no | 19 Ba–Ga, 9 Ga–Ga, 7 Ga–Ta, 4 Ba–Ba, 1 Ba–Ta, 4 Ta–Ta | 1.10 | 1.363 | 1.229 | 1.229 |
| (4 0 −1) | 80 | 124.1 | no | 15 Ga–Ga, 16 Ba–Ga, 4 Ba–Ba, 8 Ga–Ta, 4 Ta–Ta | 1.00 | 1.381 | 1.234 | 1.234 |
| (010) | 200 | 387.4 | yes | 32 Ga–Ga, 62 Ba–Ga, 30 Ga–Ta, 16 Ba–Ba, 2 Ba–Ta, 16 Ta–Ta | 0.77 | 1.372 | 1.238 | 1.238 |
| (201) | 80 | 114.0 | no | 7 Ga–Ta, 11 Ga–Ga, 16 Ba–Ga, 4 Ba–Ba, 1 Ba–Ta, 4 Ta–Ta | 1.13 | 1.390 | 1.244 | 1.244 |
| (2 0 −1) | 160 | 219.2 | no | 11 Ba–Ba, 34 Ba–Ga, 22 Ga–Ga, 16 Ga–Ta, 8 Ta–Ta | 0.74 | 1.404 | 1.244 | 1.244 |
| (2 0 −1) | 80 | 109.6 | no | 5 Ba–Ba, 17 Ba–Ga, 11 Ga–Ga, 8 Ga–Ta, 4 Ta–Ta | 0.75 | 1.419 | 1.246 | 1.246 |
| (4 0 −1) | 160 | 248.3 | no | 43 Ba–Ga, 14 Ga–Ga, 12 Ga–Ta, 12 Ba–Ba, 12 Ta–Ta, 6 Ba–Ta | 0.86 | 1.376 | 1.257 | 1.257 |
| (201) | 80 | 114.0 | no | 7 Ga–Ta, 9 Ga–Ga, 4 Ta–Ta, 2 Ba–Ta, 15 Ba–Ga, 4 Ba–Ba | 1.11 | 1.351 | 1.257 | 1.256 |
| (401) | 80 | 131.8 | no | 25 Ba–Ga, 9 Ga–Ga, 11 Ga–Ta, 4 Ta–Ta, 3 Ba–Ta, 6 Ba–Ba | 0.51 | 1.391 | 1.258 | 1.258 |
| (401) | 160 | 263.6 | no | 48 Ba–Ga, 16 Ga–Ga, 25 Ga–Ta, 8 Ta–Ta, 6 Ba–Ta, 12 Ba–Ba | 1.05 | 1.403 | 1.263 | 1.263 |
| (4 0 −1) | 160 | 248.3 | no | 43 Ba–Ga, 14 Ga–Ga, 12 Ga–Ta, 12 Ba–Ba, 12 Ta–Ta, 6 Ba–Ta | 0.51 | 1.378 | 1.266 | 1.266 |
| (6 0 −1) | 80 | 146.3 | no | 29 Ba–Ga, 6 Ga–Ga, 12 Ba–Ba, 6 Ga–Ta, 6 Ta–Ta, 3 Ba–Ta | 0.52 | 1.375 | 1.279 | 1.279 |
| (6 0 −1) | 80 | 146.3 | no | 10 Ga–Ga, 25 Ba–Ga, 16 Ga–Ta, 6 Ba–Ba, 4 Ta–Ta, 3 Ba–Ta | 0.79 | 1.398 | 1.291 | 1.291 |
| (6 0 −1) | 160 | 292.6 | no | 38 Ga–Ga, 43 Ba–Ga, 24 Ga–Ta, 12 Ba–Ba, 8 Ta–Ta, 6 Ba–Ta | 1.17 | 1.421 | 1.296 (cut to 40 steps, as more were rejected) | rejected |
| (6 0 −1) | 80 | 146.3 | no | 31 Ba–Ga, 6 Ga–Ga, 7 Ba–Ba, 6 Ga–Ta, 6 Ta–Ta, 3 Ba–Ta | 0.50 | 1.382 | 1.300 | 1.299 |
| (6 0 −1) | 160 | 292.6 | no | 38 Ga–Ga, 43 Ba–Ga, 24 Ga–Ta, 12 Ba–Ba, 8 Ta–Ta, 6 Ba–Ta | 1.31 | 1.419 | 1.305 | 1.305 |
| (601) | 160 | 312.1 | no | 13 Ba–Ba, 50 Ba–Ga, 30 Ga–Ta, 30 Ga–Ga, 8 Ta–Ta, 6 Ba–Ta | 2.58 | 1.499 | 1.318 (cut to 40 steps, as more were rejected) | rejected |
| (803) | 160 | 357.1 | no | 22 Ga–Ta, 33 Ga–Ga, 47 Ba–Ga, 12 Ta–Ta, 12 Ba–Ba, 5 Ba–Ta | 1.89 | 1.380 | 1.321 | 1.321 |
| (001) | 80 | 105.9 | no | 7 Ga–Ta, 11 Ga–Ga, 4 Ta–Ta, 2 Ba–Ta, 14 Ba–Ga, 4 Ba–Ba | 1.33 | 1.477 | 1.323 | 1.323 |
| (601) | 80 | 156.0 | no | 15 Ga–Ta, 15 Ga–Ga, 25 Ba–Ga, 5 Ba–Ba, 4 Ta–Ta, 3 Ba–Ta | 0.84 | 1.474 | 1.323 | 1.323 |
| (201) | 80 | 114.0 | no | 6 Ga–Ta, 6 Ga–Ga, 23 Ba–Ga, 6 Ba–Ba, 6 Ta–Ta, 2 Ba–Ta | 0.33 | 1.453 | 1.326 | 1.326 |
| (1 1 −3) | 160 | 371.5 | no | 39 Ga–Ga, 49 Ba–Ga, 27 Ga–Ta, 18 Ba–Ba, 3 Ba–Ta, 16 Ta–Ta | 1.52 | 1.478 | 1.331 | 1.331 |
| (6 0 −1) | 160 | 292.6 | no | 23 Ga–Ga, 46 Ba–Ga, 32 Ga–Ta, 12 Ba–Ba, 8 Ta–Ta, 6 Ba–Ta | 0.82 | 1.433 | 1.334 | 1.334 |
| (601) | 80 | 156.0 | no | 16 Ga–Ga, 23 Ba–Ga, 6 Ba–Ba, 15 Ga–Ta, 4 Ta–Ta, 3 Ba–Ta | 1.17 | 1.499 | 1.339 | 1.339 |
| (1 1 −3) | 160 | 371.5 | no | 40 Ga–Ga, 49 Ba–Ga, 27 Ga–Ta, 18 Ba–Ba, 3 Ba–Ta, 16 Ta–Ta | 1.26 | 1.477 | 1.340 | 1.340 |
| (8 0 −1) | 80 | 173.1 | no | 16 Ga–Ta, 32 Ba–Ga, 15 Ga–Ga, 5 Ba–Ba, 5 Ba–Ta, 4 Ta–Ta | 0.96 | 1.484 | 1.349 | 1.349 |
| (803) | 160 | 357.1 | no | 27 Ga–Ta, 30 Ga–Ga, 17 Ta–Ta, 51 Ba–Ga, 4 Ba–Ta, 14 Ba–Ba | 0.82 | 1.473 | 1.349 | 1.349 |
| (001) | 80 | 105.9 | no | 7 Ga–Ta, 12 Ga–Ga, 4 Ta–Ta, 2 Ba–Ta, 15 Ba–Ga, 4 Ba–Ba | 1.43 | 1.540 | 1.350 | 1.350 |
| (8 0 −1) | 160 | 346.3 | no | 35 Ga–Ta, 62 Ba–Ga, 28 Ga–Ga, 10 Ba–Ba, 10 Ba–Ta, 8 Ta–Ta | 0.97 | 1.500 | 1.362 | 1.362 |
| (8 0 −1) | 160 | 346.3 | no | 35 Ga–Ta, 62 Ba–Ga, 28 Ga–Ga, 10 Ba–Ba, 10 Ba–Ta, 8 Ta–Ta | 0.97 | 1.502 | 1.363 | 1.363 |
| (2 0 −1) | 80 | 109.6 | no | 6 Ga–Ta, 6 Ga–Ga, 21 Ba–Ga, 6 Ta–Ta, 3 Ba–Ta, 5 Ba–Ba | 0.51 | 1.499 | 1.383 | 1.383 |
| (1 1 −3) | 160 | 371.5 | no | 58 Ba–Ga, 34 Ga–Ga, 29 Ga–Ta, 19 Ba–Ba, 4 Ba–Ta, 16 Ta–Ta | 1.61 | 1.505 | 1.384 (cut to 40 steps, as more were rejected) | rejected |
| (001) | 80 | 105.9 | no | 7 Ga–Ta, 11 Ga–Ga, 17 Ba–Ga, 4 Ta–Ta, 2 Ba–Ta, 4 Ba–Ba | 0.94 | 1.494 | 1.385 | 1.385 |
| (001) | 160 | 211.8 | no | 14 Ga–Ta, 22 Ga–Ga, 34 Ba–Ga, 8 Ta–Ta, 4 Ba–Ta, 8 Ba–Ba | 0.94 | 1.494 | 1.385 | 1.353 |
| (1 1 −3) | 160 | 371.5 | no | 37 Ga–Ga, 59 Ba–Ga, 28 Ga–Ta, 19 Ba–Ba, 4 Ba–Ta, 16 Ta–Ta | 1.39 | 1.505 | 1.387 (cut to 40 steps, as more were rejected) | rejected |
| (801) | 160 | 368.3 | no | 49 Ba–Ga, 48 Ga–Ga, 20 Ga–Ta, 10 Ta–Ta, 6 Ba–Ta, 12 Ba–Ba | 1.12 | 1.570 | 1.390 | 1.389 |
| (801) | 80 | 184.1 | no | 31 Ba–Ga, 14 Ga–Ga, 23 Ga–Ta, 4 Ta–Ta, 3 Ba–Ta, 6 Ba–Ba | 1.43 | 1.552 | 1.395 | 1.395 |
| (8 0 −1) | 80 | 173.1 | no | 25 Ba–Ga, 19 Ga–Ga, 11 Ga–Ta, 5 Ta–Ta, 2 Ba–Ta, 6 Ba–Ba | 0.97 | 1.515 | 1.397 | 1.397 |
| (601) | 80 | 156.0 | no | 5 Ba–Ba, 25 Ba–Ga, 18 Ga–Ga, 1 Ba–Ta, 8 Ga–Ta, 4 Ta–Ta | 0.58 | 1.463 | 1.401 | 1.401 |
| (801) | 160 | 368.3 | no | 58 Ba–Ga, 32 Ga–Ga, 46 Ga–Ta, 8 Ta–Ta, 6 Ba–Ta, 12 Ba–Ba | 1.44 | 1.570 | 1.409 | 1.409 |
| (801) | 160 | 368.3 | no | 58 Ba–Ga, 32 Ga–Ga, 46 Ga–Ta, 8 Ta–Ta, 6 Ba–Ta, 12 Ba–Ba | 1.45 | 1.571 | 1.409 | 1.409 |
| (001) | 80 | 105.9 | no | 6 Ga–Ta, 6 Ga–Ga, 21 Ba–Ga, 6 Ta–Ta, 3 Ba–Ta, 5 Ba–Ba | 0.58 | 1.548 | 1.454 | 1.454 |

A face's best cut is its lowest, though a tie within 5% goes to one with like sides, and then to the one with fewest atoms. The whole ranking took 19 minutes on a machine with 16 CPU cores.

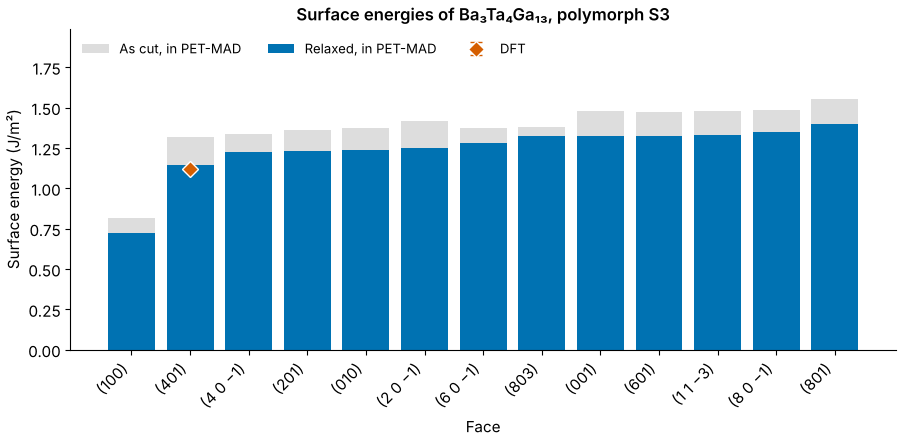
The energy of each face's best cut, before and after relaxing in PET-MAD, and in DFT for the faces that were run there, with their numerical errors where those are larger than the markers.

## The equilibrium shape

By Wulff's construction, the shape of least surface energy for its volume has each face at a distance from the centre in proportion to its γ. A face whose plane lies outside the others' doesn't appear. Where a slab's sides differ, both get their mean energy.

| Face | γ (J/m²) | Share of the area |
| --- | --- | --- |
| (100) | 0.726 | 41% |
| (401) | 1.147 | 8% |
| (4 0 −1) | 1.226 | 5% |
| (201) | 1.229 | 3% |
| (010) | 1.238 | 21% |
| (2 0 −1) | 1.246 | 5% |
| (6 0 −1) | 1.279 | none |
| (803) | 1.321 | none |
| (001) | 1.323 | none |
| (601) | 1.323 | none |
| (1 1 −3) | 1.331 | 18% |
| (8 0 −1) | 1.349 | none |
| (801) | 1.395 | none |

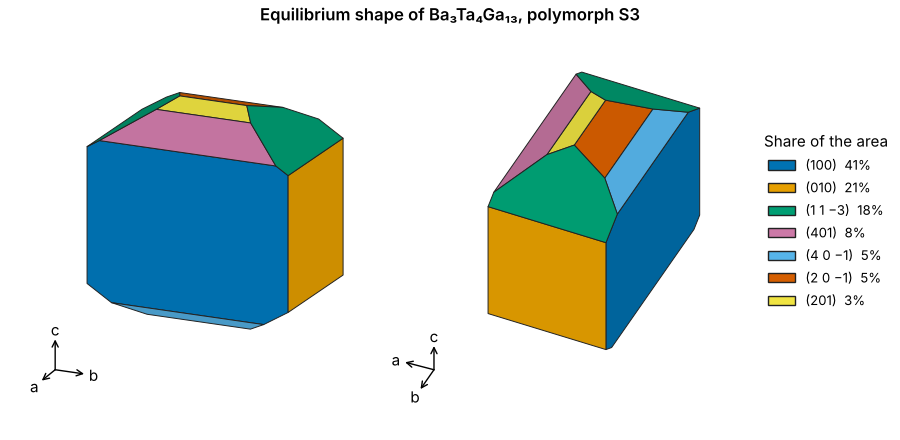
The equilibrium shape by Wulff's construction from PET-MAD's surface energies, seen from two directions. Faces that symmetry makes equal share a colour with their opposites, and the arrows are the cell's edges.

The mean over the area is Σ share × γ = 1.035 J/m², and the faces' spread about it is 25% of that. With the distances in units of γ, the shape has an area of 22.19 and a volume of 7.655, so its shape factor A/V^(2/3) is 5.71, against (36π)^(1/3) = 4.84 for a sphere. The crystal has 21.46 Å³ an atom, so a particle whose volume is that of a cube of side L has a surface energy per atom of 64.59 meV/Å² × 5.71 × 21.46 Å³/L, which is 158 meV for 5 nm, 40 meV for 20 nm and 8 meV for 100 nm.

## Slabs in DFT

The face (401) is calculated in r²SCAN+rVV10, in VASP with a 600 eV cutoff. As it is calculated here, without spin or U, the crystal is a metal, so its levels are smeared by a Gaussian of 0.1 eV, and the energies used are energy(sigma->0). Each run starts from PET-MAD's slab. After each DFT point, the next geometry is the least of PET-MAD's energy with its slope corrected to DFT's forces, within 0.2 Å.

### The (401) face

The slab has 80 atoms in 2 repeats of the crystal, and as cut is 12.7 Å thick between its outermost atoms, with 15.8 Å of vacuum. Its surface cell is 4.431 by 29.829 Å at 85.7°, with an area of 131.82 Å², and its k-mesh is 8×1×1. The cut breaks 7 Ga–Ta bonds, 11 Ga–Ga bonds, 6 Ba–Ba bonds, 26 Ba–Ga bonds, 1 Ba–Ta bond and 4 Ta–Ta bonds in each surface cell. For speed the projectors are applied in real space, here and in the crystal's run. Its two sides differ, so a dipole correction is applied, and the energy is the mean of the two. The 29 atoms nearest the middle are held.

The crystal itself is calculated first, in a cell with the same surface vectors and a 8×1×5 mesh, so that errors of the mesh cancel. VASP printed:

```
  FREE ENERGIE OF THE ION-ELECTRON SYSTEM (eV)
  ---------------------------------------------------
  free  energy   TOTEN  =      -868.92180929 eV

  energy  without entropy=     -868.84592474  energy(sigma->0) =     -868.88386702

 POSITION                                       TOTAL-FORCE (eV/Angst)
 -----------------------------------------------------------------------------------
      2.21573     24.08746      3.68261        -0.000000     -0.018992      0.068498
      4.43146      8.03661      2.04022        -0.000000     -0.062343      0.009676
      4.43146      0.85090      0.53131        -0.000000     -0.029798      0.025645
      2.21573     26.87606      3.37488        -0.000000      0.003672      0.047955
      4.43145     14.96756      1.94519        -0.000000     -0.043470     -0.016269
      2.21573     13.73409      2.73340        -0.000000     -0.006805     -0.002044
      4.43145     16.46691      4.23152        -0.000000     -0.010555      0.019565
      4.43146     25.41025      2.67938        -0.000000     -0.050231      0.036106
      4.43146     31.03483      2.03110         0.000000      0.021753     -0.026224
      4.43146     21.17672      5.56496         0.000000      0.004487     -0.008996
      2.21573     25.18809      1.11118         0.000000     -0.023574     -0.097593
      4.43145      9.53998      4.14643        -0.000000     -0.022996      0.027614
      2.21573     15.16616      5.10264         0.000000      0.021673     -0.014719
      2.21573     25.82430      5.87521         0.000000     -0.007368     -0.018696
      2.21573      9.33924      1.02155         0.000000      0.022407     -0.047893
      4.43146     24.32072      5.45702        -0.000000     -0.014862      0.003704
      2.21573     31.20165      5.00242        -0.000000     -0.014001      0.075138
      2.21573     10.06544      5.58426        -0.000000     -0.002945      0.007403
      4.43146     32.66942      3.99317         0.000000      0.033931      0.010220
      2.21573     22.43223      1.47236         0.000000      0.077651     -0.046804
      2.21573     18.25455      5.08209        -0.000000     -0.019516      0.009234
      2.21573     10.92280      3.13963         0.000000      0.030802     -0.020327
      2.21573     29.57935      2.96029        -0.000000     -0.006045      0.015471
      2.21573     19.17777      2.02345         0.000000      0.030700     -0.005039
      2.21573      6.72033      1.19236        -0.000000     -0.002934     -0.000332
      4.43145      4.04720      4.97171         0.000000      0.051024     -0.094706
      4.43146     27.93479      0.84833        -0.000000     -0.068301     -0.014069
      4.43145      4.10607      1.50023         0.000000      0.025104     -0.009196
      4.43145     11.90609      0.83808         0.000000      0.029927     -0.033250
      2.21573      6.75487      4.61468         0.000000      0.020661     -0.030593
      4.43146     28.51038      5.48512        -0.000000     -0.017613      0.065223
      4.43146     12.78746      5.14477         0.000000      0.055901     -0.024544
      2.21573     15.33524      0.35943        -0.000000     -0.079900     -0.056654
      4.43146     19.22893      3.75287        -0.000000     -0.039977     -0.001110
      4.43146     20.64445      1.32374        -0.000000     -0.016254      0.048861
      4.43146     17.58931      1.39315        -0.000000     -0.032750     -0.007936
      2.21573     16.64138      2.78854        -0.000000      0.012904      0.116166
      4.43146     22.63937      3.30432         0.000000      0.032419     -0.002059
      2.21573     22.87832      6.15161         0.000000      0.080698     -0.012216
      2.21573     21.04618      3.85972         0.000000      0.035515      0.004788
 -----------------------------------------------------------------------------------
    total drift:                                0.057711      0.032621      0.012448
```

Its 40 atoms have −868.8839 eV, or −21.72210 eV each, and its largest force is 0.117 eV/Å. Those leftover forces are taken off the slab's, and the work that they do is added back to its energy, so that only the face moves the atoms.

The slab's point 1:

```
       N       E                     dE             d eps       ncg     rms          rms(c)
DAV:   1    -0.172162209496E+04   -0.17216E+04   -0.44781E+01  7065   0.215E+01    0.148E+02
DAV:   2    -0.172614836797E+04   -0.45263E+01   -0.59835E+01  8055   0.255E+01    0.119E+02
DAV:   3    -0.195552444336E+04   -0.22938E+03   -0.29054E+02 10260   0.610E+01    0.880E+01
DAV:   4    -0.171113184151E+04    0.24439E+03   -0.26080E+02  9180   0.340E+01    0.265E+01
DAV:   5    -0.172046550265E+04   -0.93337E+01   -0.52290E+01  8115   0.129E+01    0.184E+01
DAV:   6    -0.172066932418E+04   -0.20382E+00   -0.85535E+00  8895   0.683E+00    0.176E+01
DAV:   7    -0.172082964636E+04   -0.16032E+00   -0.12733E+00  8985   0.282E+00    0.195E+01
DAV:   8    -0.172079563618E+04    0.34010E-01   -0.42151E-01 10095   0.239E+00    0.230E+01
DAV:   9    -0.172050110089E+04    0.29454E+00   -0.28075E-01  8595   0.227E+00    0.208E+01
DAV:  10    -0.172038149350E+04    0.11961E+00   -0.16310E-01  8805   0.163E+00    0.205E+01
DAV:  11    -0.172035265438E+04    0.28839E-01   -0.57680E-02  9405   0.694E-01    0.210E+01
DAV:  12    -0.171991441950E+04    0.43823E+00   -0.47331E-01  8025   0.442E+00    0.180E+01
DAV:  13    -0.171964692591E+04    0.26749E+00   -0.10054E+00  8265   0.634E+00    0.256E+01
DAV:  14    -0.171971146792E+04   -0.64542E-01   -0.51264E-01  8685   0.162E+00    0.249E+01
DAV:  15    -0.171972254792E+04   -0.11080E-01   -0.77472E-02 11700   0.726E-01    0.266E+01
DAV:  16    -0.171971367455E+04    0.88734E-02   -0.23646E-02  9480   0.423E-01    0.263E+01
DAV:  17    -0.171971107902E+04    0.25955E-02   -0.81623E-03  8715   0.344E-01    0.264E+01
DAV:  18    -0.171972256310E+04   -0.11484E-01   -0.74624E-03  8625   0.473E-01    0.272E+01
DAV:  19    -0.171972949707E+04   -0.69340E-02   -0.41368E-03  9045   0.241E-01    0.278E+01
DAV:  20    -0.171971656093E+04    0.12936E-01   -0.18885E-03  9405   0.169E-01    0.278E+01
DAV:  21    -0.171973927697E+04   -0.22716E-01   -0.55114E-03  8550   0.354E-01    0.290E+01
DAV:  22    -0.171973610226E+04    0.31747E-02   -0.16476E-03  9105   0.121E-01    0.290E+01
DAV:  23    -0.171973326056E+04    0.28417E-02   -0.30749E-03  8580   0.290E-01    0.282E+01
DAV:  24    -0.171970630979E+04    0.26951E-01   -0.36046E-02  7755   0.991E-01    0.309E+01
DAV:  25    -0.171978106192E+04   -0.74752E-01   -0.20253E-01  8385   0.175E+00    0.401E+01
DAV:  26    -0.171978745056E+04   -0.63886E-02   -0.53342E-02  8970   0.576E-01    0.398E+01
DAV:  27    -0.171973171994E+04    0.55731E-01   -0.17902E-02  8670   0.683E-01    0.373E+01
DAV:  28    -0.171975996581E+04   -0.28246E-01   -0.56607E-03  9195   0.402E-01    0.385E+01
DAV:  29    -0.171976218918E+04   -0.22234E-02   -0.19140E-03 10305   0.166E-01    0.386E+01
DAV:  30    -0.171977788308E+04   -0.15694E-01   -0.31795E-03  8580   0.381E-01    0.393E+01
DAV:  31    -0.171976384088E+04    0.14042E-01   -0.92930E-03  8535   0.929E-01    0.385E+01
DAV:  32    -0.171978662386E+04   -0.22783E-01   -0.35476E-02  8145   0.162E+00    0.413E+01
DAV:  33    -0.171996382259E+04   -0.17720E+00   -0.19272E-01  8520   0.138E+00    0.526E+01
DAV:  34    -0.171994323136E+04    0.20591E-01   -0.34649E-02  8985   0.550E-01    0.523E+01
DAV:  35    -0.171991458497E+04    0.28646E-01   -0.38763E-03  8985   0.222E-01    0.505E+01
DAV:  36    -0.171990181826E+04    0.12767E-01   -0.13177E-03 10110   0.127E-01    0.500E+01
DAV:  37    -0.171981704813E+04    0.84770E-01   -0.22323E-02  8025   0.751E-01    0.468E+01
DAV:  38    -0.171976869645E+04    0.48352E-01   -0.33055E-02  8400   0.938E-01    0.451E+01
DAV:  39    -0.171974670140E+04    0.21995E-01   -0.21654E-02  8775   0.402E-01    0.430E+01
DAV:  40    -0.171974165806E+04    0.50433E-02   -0.46103E-03  9735   0.211E-01    0.423E+01
DAV:  41    -0.171975785911E+04   -0.16201E-01   -0.27658E-03  8550   0.368E-01    0.432E+01
DAV:  42    -0.171977282523E+04   -0.14966E-01   -0.10166E-02  8100   0.339E-01    0.443E+01
DAV:  43    -0.171971222025E+04    0.60605E-01   -0.15843E-02  8565   0.684E-01    0.399E+01
DAV:  44    -0.171966092883E+04    0.51291E-01   -0.41314E-02  8625   0.821E-01    0.355E+01
DAV:  45    -0.171963933376E+04    0.21595E-01   -0.26991E-02  8595   0.450E-01    0.329E+01
DAV:  46    -0.171964155858E+04   -0.22248E-02   -0.59112E-03  9555   0.202E-01    0.329E+01
DAV:  47    -0.171965382414E+04   -0.12266E-01   -0.39928E-03  8460   0.443E-01    0.337E+01
DAV:  48    -0.171963625767E+04    0.17566E-01   -0.44453E-03  8025   0.267E-01    0.321E+01
DAV:  49    -0.171962375978E+04    0.12498E-01   -0.42631E-03  8910   0.329E-01    0.311E+01
DAV:  50    -0.171960224748E+04    0.21512E-01   -0.67483E-03  8655   0.443E-01    0.292E+01
DAV:  51    -0.171956220043E+04    0.40047E-01   -0.32377E-02  8655   0.783E-01    0.243E+01
DAV:  52    -0.171951392565E+04    0.48275E-01   -0.93276E-01  7875   0.580E+00    0.254E+01
DAV:  53    -0.171951317222E+04    0.75342E-03   -0.20961E-01  8985   0.182E+00    0.241E+01
DAV:  54    -0.171951345945E+04   -0.28723E-03   -0.33126E-02  9495   0.624E-01    0.233E+01
DAV:  55    -0.171951602359E+04   -0.25641E-02   -0.55480E-03 10470   0.301E-01    0.225E+01
DAV:  56    -0.171951976487E+04   -0.37413E-02   -0.30346E-03  8685   0.314E-01    0.219E+01
DAV:  57    -0.171956965745E+04   -0.49893E-01   -0.21589E-01  8295   0.209E+00    0.157E+01
DAV:  58    -0.171956481067E+04    0.48468E-02   -0.59248E-02  9210   0.766E-01    0.159E+01
DAV:  59    -0.171955590999E+04    0.89007E-02   -0.15520E-02  9045   0.748E-01    0.173E+01
DAV:  60    -0.171953733599E+04    0.18574E-01   -0.14002E-02  8790   0.829E-01    0.181E+01
DAV:  61    -0.171950981369E+04    0.27522E-01   -0.50168E-02  8535   0.179E+00    0.192E+01
DAV:  62    -0.171950747953E+04    0.23342E-02   -0.22242E-02  8850   0.863E-01    0.190E+01
DAV:  63    -0.171950826994E+04   -0.79042E-03   -0.68007E-03  9180   0.243E-01    0.189E+01
DAV:  64    -0.171950447711E+04    0.37928E-02   -0.19796E-03  8835   0.269E-01    0.192E+01
DAV:  65    -0.171950431113E+04    0.16598E-03   -0.10254E-03  9165   0.871E-02    0.192E+01
DAV:  66    -0.171950443705E+04   -0.12592E-03   -0.26193E-04  7590   0.119E-01    0.189E+01
DAV:  67    -0.171951873249E+04   -0.14295E-01   -0.29829E-02  7575   0.166E+00    0.195E+01
DAV:  68    -0.171951949425E+04   -0.76176E-03   -0.10740E-02  9000   0.253E-01    0.195E+01
DAV:  69    -0.171951944436E+04    0.49894E-04   -0.89938E-04  7905   0.143E-01    0.193E+01
DAV:  70    -0.171952392224E+04   -0.44779E-02   -0.31131E-03  8550   0.298E-01    0.182E+01
DAV:  71    -0.171952647115E+04   -0.25489E-02   -0.34248E-03  8880   0.193E-01    0.177E+01
DAV:  72    -0.171952118069E+04    0.52905E-02   -0.14119E-02  8685   0.793E-01    0.166E+01
DAV:  73    -0.171952260719E+04   -0.14265E-02   -0.56834E-03  8970   0.243E-01    0.167E+01
DAV:  74    -0.171952679244E+04   -0.41853E-02   -0.19279E-03  8760   0.218E-01    0.168E+01
DAV:  75    -0.171952751170E+04   -0.71927E-03   -0.72968E-04  9090   0.127E-01    0.170E+01
DAV:  76    -0.171954146965E+04   -0.13958E-01   -0.10971E-02  8535   0.619E-01    0.156E+01
DAV:  77    -0.171954783515E+04   -0.63655E-02   -0.90305E-02  8025   0.198E+00    0.113E+01
DAV:  78    -0.171955614585E+04   -0.83107E-02   -0.25790E-02  9210   0.477E-01    0.115E+01
DAV:  79    -0.171955111743E+04    0.50284E-02   -0.40823E-03  8895   0.308E-01    0.117E+01
DAV:  80    -0.171955563620E+04   -0.45188E-02   -0.36966E-03  8610   0.402E-01    0.118E+01
DAV:  81    -0.171956197925E+04   -0.63430E-02   -0.39694E-03  9075   0.329E-01    0.122E+01
DAV:  82    -0.171955507057E+04    0.69087E-02   -0.20976E-03  8745   0.341E-01    0.124E+01
DAV:  83    -0.171955427031E+04    0.80026E-03   -0.76315E-04  9120   0.938E-02    0.125E+01
DAV:  84    -0.171955475824E+04   -0.48793E-03   -0.23262E-04  9120   0.496E-02    0.125E+01
DAV:  85    -0.171955460723E+04    0.15101E-03   -0.80122E-05  5880   0.520E-02    0.125E+01
DAV:  86    -0.171954791608E+04    0.66912E-02   -0.43446E-03  8265   0.364E-01    0.127E+01
DAV:  87    -0.171955219142E+04   -0.42753E-02   -0.60496E-02  7620   0.123E+00    0.165E+01
DAV:  88    -0.171954188584E+04    0.10306E-01   -0.15345E-02  8985   0.524E-01    0.161E+01
DAV:  89    -0.171954023995E+04    0.16459E-02   -0.35704E-03  8940   0.227E-01    0.158E+01
DAV:  90    -0.171952925577E+04    0.10984E-01   -0.90016E-03  7590   0.708E-01    0.148E+01
DAV:  91    -0.171951710562E+04    0.12150E-01   -0.23738E-02  8130   0.840E-01    0.129E+01
DAV:  92    -0.171955055924E+04   -0.33454E-01   -0.43500E-02  7875   0.116E+00    0.162E+01
DAV:  93    -0.171955031930E+04    0.23994E-03   -0.12352E-02  8925   0.306E-01    0.165E+01
DAV:  94    -0.171955496289E+04   -0.46436E-02   -0.24823E-03  8535   0.246E-01    0.165E+01
DAV:  95    -0.171955221003E+04    0.27529E-02   -0.68792E-04  8430   0.108E-01    0.165E+01
DAV:  96    -0.171957417962E+04   -0.21970E-01   -0.96160E-03  8160   0.611E-01    0.171E+01
DAV:  97    -0.171962883135E+04   -0.54652E-01   -0.76889E-02  7950   0.171E+00    0.207E+01
DAV:  98    -0.171960101913E+04    0.27812E-01   -0.24195E-02  8850   0.102E+00    0.186E+01
DAV:  99    -0.171954708974E+04    0.53929E-01   -0.37362E-02  8385   0.980E-01    0.162E+01
DAV: 100    -0.171954671858E+04    0.37116E-03   -0.10085E-02  8985   0.306E-01    0.159E+01
DAV: 101    -0.171954887679E+04   -0.21582E-02   -0.11136E-03  7995   0.122E-01    0.158E+01
DAV: 102    -0.171957278637E+04   -0.23910E-01   -0.13433E-02  8415   0.872E-01    0.178E+01
DAV: 103    -0.171958838340E+04   -0.15597E-01   -0.17902E-02  7395   0.807E-01    0.177E+01
DAV: 104    -0.171958937622E+04   -0.99281E-03   -0.20942E-02  8145   0.840E-01    0.174E+01
DAV: 105    -0.171960359348E+04   -0.14217E-01   -0.15514E-02  8685   0.822E-01    0.175E+01
DAV: 106    -0.171958059130E+04    0.23002E-01   -0.86274E-03  8580   0.816E-01    0.172E+01
DAV: 107    -0.171956712532E+04    0.13466E-01   -0.13721E-02  7830   0.768E-01    0.169E+01
DAV: 108    -0.171956625525E+04    0.87007E-03   -0.48335E-03  8475   0.339E-01    0.171E+01
DAV: 109    -0.171956714013E+04   -0.88488E-03   -0.13360E-03  8760   0.164E-01    0.173E+01
DAV: 110    -0.171955853628E+04    0.86038E-02   -0.26021E-03  7965   0.297E-01    0.168E+01
DAV: 111    -0.171954710701E+04    0.11429E-01   -0.76613E-03  8715   0.318E-01    0.150E+01
DAV: 112    -0.171946495512E+04    0.82152E-01   -0.30564E-01  7785   0.318E+00    0.862E+00
DAV: 113    -0.171947163158E+04   -0.66765E-02   -0.87460E-02  9000   0.128E+00    0.781E+00
DAV: 114    -0.171948013152E+04   -0.84999E-02   -0.32086E-02  8220   0.164E+00    0.743E+00
DAV: 115    -0.171947937979E+04    0.75173E-03   -0.22101E-02  8790   0.104E+00    0.660E+00
DAV: 116    -0.171947972488E+04   -0.34509E-03   -0.83820E-03  9165   0.346E-01    0.686E+00
DAV: 117    -0.171948245441E+04   -0.27295E-02   -0.18316E-02  8505   0.784E-01    0.776E+00
DAV: 118    -0.171948442108E+04   -0.19667E-02   -0.53475E-03  8415   0.262E-01    0.785E+00
DAV: 119    -0.171948202039E+04    0.24007E-02   -0.15962E-03  7995   0.194E-01    0.787E+00
DAV: 120    -0.171948101683E+04    0.10036E-02   -0.11299E-03  8520   0.348E-01    0.772E+00
DAV: 121    -0.171947788359E+04    0.31332E-02   -0.46643E-03  8160   0.468E-01    0.728E+00
DAV: 122    -0.171948670212E+04   -0.88185E-02   -0.36621E-02  7890   0.140E+00    0.700E+00
DAV: 123    -0.171948101509E+04    0.56870E-02   -0.14668E-02  8625   0.903E-01    0.654E+00
DAV: 124    -0.171947672983E+04    0.42853E-02   -0.20070E-02  8505   0.145E+00    0.501E+00
DAV: 125    -0.171947096018E+04    0.57697E-02   -0.24900E-02  8295   0.123E+00    0.407E+00
DAV: 126    -0.171947013487E+04    0.82531E-03   -0.12898E-02  8685   0.752E-01    0.369E+00
DAV: 127    -0.171947779165E+04   -0.76568E-02   -0.39332E-02  7695   0.152E+00    0.360E+00
DAV: 128    -0.171947966160E+04   -0.18700E-02   -0.21696E-02  8685   0.776E-01    0.349E+00
DAV: 129    -0.171947427597E+04    0.53856E-02   -0.65214E-03  8850   0.457E-01    0.261E+00
DAV: 130    -0.171947164726E+04    0.26287E-02   -0.15949E-02  8070   0.738E-01    0.198E+00
DAV: 131    -0.171947145949E+04    0.18777E-03   -0.11482E-02  8820   0.588E-01    0.170E+00
DAV: 132    -0.171947211990E+04   -0.66040E-03   -0.55814E-03  8265   0.450E-01    0.169E+00
DAV: 133    -0.171947300146E+04   -0.88156E-03   -0.39809E-03  8535   0.317E-01    0.155E+00
DAV: 134    -0.171947252056E+04    0.48090E-03   -0.25552E-03  8115   0.415E-01    0.146E+00
DAV: 135    -0.171947179459E+04    0.72597E-03   -0.27129E-03  8535   0.311E-01    0.120E+00
DAV: 136    -0.171947205258E+04   -0.25799E-03   -0.10042E-03  8235   0.218E-01    0.103E+00
DAV: 137    -0.171947167946E+04    0.37312E-03   -0.16557E-03  8265   0.188E-01    0.466E-01
DAV: 138    -0.171947159131E+04    0.88150E-04   -0.77594E-04  7950   0.165E-01    0.254E-01
DAV: 139    -0.171947164066E+04   -0.49343E-04   -0.20539E-04  6900   0.574E-02    0.220E-01
DAV: 140    -0.171947173941E+04   -0.98751E-04   -0.71802E-05  5310   0.596E-02    0.183E-01
DAV: 141    -0.171947176683E+04   -0.27420E-04   -0.86282E-05  4995   0.483E-02    0.137E-01
DAV: 142    -0.171947171580E+04    0.51026E-04   -0.94913E-05  6180   0.541E-02    0.585E-02
DAV: 143    -0.171947173336E+04   -0.17557E-04   -0.24926E-05  4455   0.395E-02
   1 F= -.17194717E+04 E0= -.17193561E+04  d E =-.231343E+00

  FREE ENERGIE OF THE ION-ELECTRON SYSTEM (eV)
  ---------------------------------------------------
  free  energy   TOTEN  =     -1719.47173336 eV

  energy  without entropy=    -1719.24039026  energy(sigma->0) =    -1719.35606181

 dipolmoment           0.000000      0.000000      0.213605 electrons x Angstroem

 POSITION                                       TOTAL-FORCE (eV/Angst)
 -----------------------------------------------------------------------------------
      4.43146     24.06178      7.83917        -0.001485      0.149760     -0.030884
      4.43146     21.16288      7.90092         0.002228      0.162492      0.076868
      2.21573     13.04560      8.01885        -0.014510      0.104673     -0.013687
      2.21573     25.66554      8.20965        -0.004511     -0.425619      0.084997
      4.43146      5.54154      9.48869         0.005983     -0.023011     -0.049170
      2.21573     14.02597     10.36809         0.008289     -0.029235     -0.102354
      4.43146      0.24206     10.07384         0.001890     -0.098232      0.074725
      2.21573     11.39948     10.07983         0.004654      0.008215      0.106589
      2.21573     27.15491     10.41254        -0.000310      0.060614      0.091317
      4.43146     19.72804     10.81516        -0.000012     -0.162302     -0.126567
      2.21573     23.96678     11.05644        -0.006866      0.200095      0.050415
      2.21573      6.16590     10.93185         0.008014      0.013553      0.221812
      4.43146     12.58964     11.07853        -0.000495      0.013111      0.017461
      2.21573      0.57328     11.59099        -0.003906     -0.064783      0.045909
      2.21573     18.36438     11.29569        -0.002391      0.199969      0.052481
      4.43146      4.68977     11.91430         0.006449      0.071656     -0.006135
      2.21573     15.77991     12.09364        -0.001268      0.594033      0.458126
      4.43146      1.98648     12.32889         0.001601      0.092507     -0.109622
      2.21573     28.94457     12.63662         0.000124      0.001082     -0.161276
      2.21573      7.77983     12.94718        -0.005651      0.020295     -0.062219
      4.43146     14.39709     13.10044        -0.009425     -0.125839     -0.326211
      4.43146     21.32402     13.18553         0.002409     -0.141229     -0.271176
      4.43146      8.90431     13.92572         0.001506     -0.056303     -0.111013
      4.43146      6.31207     13.95643        -0.001621     -0.053293      0.017741
      2.21573     23.11166     14.03610        -0.004897     -0.136684     -0.011581
      2.21573     20.02327     14.05664         0.013712      0.020104      0.022523
      4.43146     29.17783     14.41103         0.001865     -0.095263     -0.298762
      4.43146     26.03383     14.51897         0.000959      0.017283      0.116665
      2.21573     14.92255     14.53827        -0.001764      0.113831     -0.001405
      4.43146      0.93472     14.82922         0.002722     -0.066410     -0.205791
      4.43146     10.56512     15.99635        -0.004146     -0.069793      0.325837
      2.21573     19.05346     16.48659        -0.014437      0.039003      0.066395
      4.43146      5.15562     16.57622        -0.013481     -0.161009      0.396513
      2.21573     16.43455     16.65741         0.000331      0.005641     -0.110116
      4.43146      2.48741     16.88099        -0.002156      0.346482     -0.151334
      4.43146     24.73438     17.47930        -0.002986      0.013150      0.097942
      2.21573     28.96480     17.45345         0.002269      0.039526     -0.002430
      2.21573     11.06799     17.54981        -0.003755      0.113618     -0.047581
      4.43146     17.64642     17.48497        -0.003877     -0.101688     -0.067322
      2.21573      5.47090     18.67792         0.001198     -0.084169      0.067989
      2.21573     23.48547     18.20128         0.001367      0.039221      0.115710
      4.43146      9.45252     18.39903         0.009857     -0.045371     -0.039268
      2.21573     20.57377     18.69088         0.001852      0.100169      0.067507
      4.43146      6.84227     18.74029         0.004348      0.007591      0.041453
      4.43146      3.96093     19.49555         0.003787      0.361818      0.087051
      2.21573     12.99379     19.43880        -0.003491      0.009489     -0.176405
      4.43146     19.47334     19.32659        -0.002817     -0.021918     -0.027497
      4.43146     26.41312     19.95821         0.002742      0.057987     -0.097458
      4.43146     13.92129     20.55576         0.006721      0.075767     -0.098630
      4.43146     11.44345     19.82326         0.007026      0.082332      0.075103
      2.21573     28.32046     20.29708        -0.009176      0.033190      0.155702
      2.21573     24.98557     20.73395        -0.006547     -0.073885     -0.078868
      4.43146     28.24854      8.16182         0.001106      0.101138     -0.155075
      4.43146     16.42183      9.49570        -0.001432     -0.147286     -0.194229
      2.21573      3.10360      9.58450         0.000375      0.040941      0.034756
      4.43146      8.86245     10.44892         0.006259      0.075730     -0.029486
      2.21573     11.61198     13.56869         0.002529     -0.086975     -0.045907
      4.43146     17.64457     14.09878         0.001238      0.195533     -0.511096
      2.21573      3.62079     14.43913         0.000150     -0.036669     -0.387415
      4.43146     21.62031     16.30313         0.000078      0.261024      0.130635
      2.21573      7.90232     16.31337         0.003011     -0.401307      0.311472
      4.43146     13.86533     16.87312        -0.002214      0.067002     -0.040179
      2.21573     16.72733     20.05251         0.002162     -0.136421      0.004596
      4.43146     22.64295     20.59779        -0.002082      0.044372      0.135592
      2.21573     22.90738      8.68670         0.002298     -0.303474     -0.098509
      2.21573     20.29224      9.24655         0.000490     -0.233559      0.133597
      4.43146     25.40694     10.31585        -0.000395      0.149496      0.591836
      4.43146     22.39976     10.37239         0.004117      0.148185      0.118414
      2.21573     21.37346     11.71263        -0.005317     -0.289045     -0.158772
      4.43146     27.49648     12.25833         0.002036     -0.294403     -0.613090
      4.43146     24.08604     12.70687         0.003552     -0.211861     -0.099502
      2.21573     25.90329     12.81373        -0.001933      0.258740      0.406130
      2.21573     27.73543     15.10562        -0.003721      0.031232     -0.147876
      2.21573     25.04946     15.82447         0.008015      0.126931      0.279552
      2.21573      0.69222     16.69674        -0.003025     -0.110185      0.343950
      4.43146     27.33729     16.85208         0.001577     -0.167703      0.029903
      2.21573     26.40096     18.27899        -0.005187     -0.062740     -0.028798
      2.21573      2.74023     18.52417         0.006569     -0.519610     -0.154238
      4.43146     29.14446     19.07411         0.009032      0.451200      0.261426
      4.43146      1.17591     19.24460        -0.007208     -0.082509     -0.267752
 -----------------------------------------------------------------------------------
    total drift:                               -0.039214     -0.030584      0.001779
```

The whole job in r²SCAN+rVV10, with the crystal's run, took 279 minutes on a machine with 60 CPU cores. For each point the relaxation's driver returned the following. Its force is the largest on a free atom, after the crystal's are taken off.

| Point | Energy (eV) | Work added back (eV) | Largest force (eV/Å) | Surface energy (J/m²) | Expected further fall (J/m²) | Electronic cycles |
| --- | --- | --- | --- | --- | --- | --- |
| 1 | −1719.3561 | 0.0355 | 0.569 | 1.1210 | 0.0174 | 143 |

At the lowest point, γ = (E_slab + W − N e_crystal)/2A = (−1719.3561 + (0.0355) − 80 × (−21.72210))/(2 × 131.82) = 0.06997 eV/Å², or 1.121 J/m². PET-MAD gave 1.147. The largest force on a held atom is 0.75 eV/Å. No step was taken in DFT, so this is its energy at PET-MAD's geometry, and a step is expected to gain 0.0174 J/m².

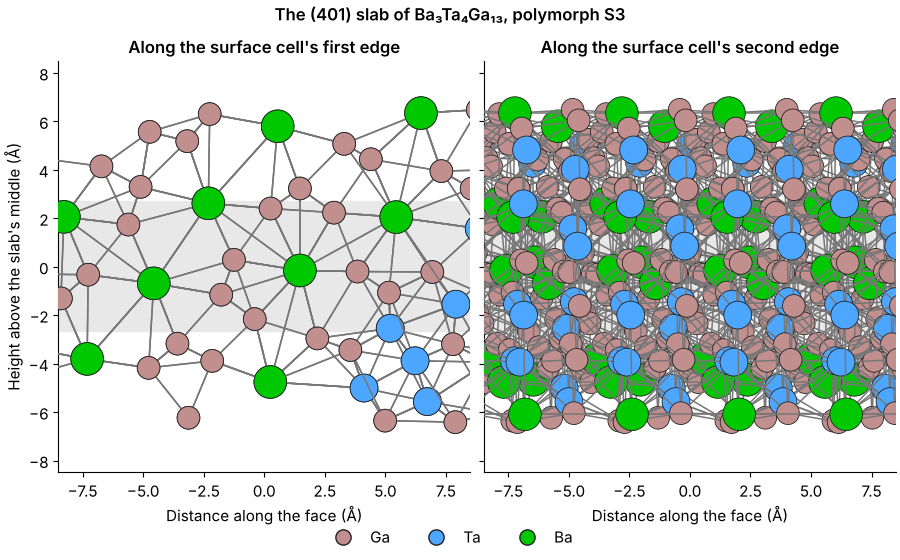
The (401) slab as PET-MAD relaxed it, seen edge on from two directions, with vacuum above and below. The grey band spans the atoms that were held where the crystal has them.

Once relaxed it has Ga and Ba outermost. The atom that moved most is Ga 3, by 2.98 Å. The atoms are numbered in the order of VASP's output. In the table x and y lie in the face and z is the height above the slab's middle, all in Å. The move is from the atom's place in the crystal, and a positive outward move is away from the middle. Neighbours are counted out to the bonds' cutoffs.

| Atom | x | y | z | Move | Outward | Neighbours in the crystal, as cut and relaxed |
| --- | --- | --- | --- | --- | --- | --- |
| Ga 1 | 4.431 | 24.062 | −6.416 | 0.266 | +0.061 | 11, 7, 7 |
| Ga 2 | 4.431 | 21.163 | −6.354 | 0.108 | +0.107 | 11, 7, 7 |
| Ga 3 | 2.216 | 13.046 | −6.236 | 2.980 | +0.008 | 9, 3, 2 |
| Ga 4 | 2.216 | 25.666 | −6.045 | 0.192 | +0.109 | 11, 9, 9 |
| Ga 5 | 4.431 | 5.542 | −4.766 | 0.167 | −0.003 | 9, 6, 6 |
| Ga 6 | 2.216 | 14.026 | −3.887 | 0.428 | −0.393 | 9, 6, 7 |
| Ga 7 | 4.431 | 0.242 | −4.181 | 0.057 | −0.009 | 10, 9, 9 |
| Ga 8 | 2.216 | 11.399 | −4.175 | 0.190 | +0.067 | 9, 7, 7 |
| Ga 9 | 2.216 | 27.155 | −3.842 | 0.135 | +0.014 | 11, 11, 11 |
| Ga 10 | 4.431 | 19.728 | −3.440 | 0.128 | +0.084 | 10, 10, 10 |
| Ga 11 | 2.216 | 23.967 | −3.198 | 0.104 | −0.079 | 12, 12, 12 |
| Ga 12 | 2.216 | 6.166 | −3.323 | 0.057 | +0.053 | 8, 8, 8 |
| Ga 13 | 4.431 | 12.590 | −3.176 | 0.316 | −0.084 | 8, 7, 7 |
| Ga 14 | 2.216 | 0.573 | −2.664 | 0.068 | +0.042 | 9, 9, 9 |
| Ga 15 | 2.216 | 18.364 | −2.959 | 0.453 | +0.392 | 10, 10, 10 |
| Ga 16 | 4.431 | 4.690 | −2.341 | held |  | 9, 9, 9 |
| Ga 17 | 2.216 | 15.780 | −2.161 | held |  | 9, 9, 9 |
| Ga 18 | 4.431 | 1.986 | −1.926 | held |  | 10, 10, 10 |
| Ga 19 | 2.216 | 28.945 | −1.618 | held |  | 12, 12, 12 |
| Ga 20 | 2.216 | 7.780 | −1.308 | held |  | 8, 8, 8 |
| Ga 21 | 4.431 | 14.397 | −1.154 | held |  | 8, 8, 8 |
| Ga 22 | 4.431 | 21.324 | −1.069 | held |  | 10, 10, 10 |
| Ga 23 | 4.431 | 8.904 | −0.329 | held |  | 9, 9, 9 |
| Ga 24 | 4.431 | 6.312 | −0.298 | held |  | 9, 9, 9 |
| Ga 25 | 2.216 | 23.112 | −0.219 | held |  | 11, 11, 11 |
| Ga 26 | 2.216 | 20.023 | −0.198 | held |  | 10, 10, 10 |
| Ga 27 | 4.431 | 29.178 | 0.156 | held |  | 11, 11, 11 |
| Ga 28 | 4.431 | 26.034 | 0.264 | held |  | 11, 11, 11 |
| Ga 29 | 2.216 | 14.923 | 0.283 | held |  | 9, 9, 9 |
| Ga 30 | 4.431 | 0.935 | 0.574 | held |  | 11, 11, 11 |
| Ga 31 | 4.431 | 10.565 | 1.741 | held |  | 9, 9, 9 |
| Ga 32 | 2.216 | 19.053 | 2.232 | held |  | 9, 9, 9 |
| Ga 33 | 4.431 | 5.156 | 2.321 | held |  | 10, 10, 10 |
| Ga 34 | 2.216 | 16.435 | 2.403 | held |  | 9, 9, 9 |
| Ga 35 | 4.431 | 2.487 | 2.626 | 0.104 | −0.056 | 11, 11, 11 |
| Ga 36 | 4.431 | 24.734 | 3.224 | 0.087 | +0.069 | 10, 10, 10 |
| Ga 37 | 2.216 | 28.965 | 3.199 | 0.081 | −0.035 | 12, 12, 12 |
| Ga 38 | 2.216 | 11.068 | 3.295 | 0.085 | +0.054 | 8, 8, 10 |
| Ga 39 | 4.431 | 17.646 | 3.230 | 0.106 | −0.020 | 8, 8, 8 |
| Ga 40 | 2.216 | 5.471 | 4.423 | 0.542 | +0.533 | 9, 8, 8 |
| Ga 41 | 2.216 | 23.485 | 3.946 | 0.037 | +0.003 | 10, 10, 10 |
| Ga 42 | 4.431 | 9.453 | 4.144 | 0.098 | −0.026 | 9, 7, 7 |
| Ga 43 | 2.216 | 20.574 | 4.436 | 0.107 | +0.086 | 9, 8, 8 |
| Ga 44 | 4.431 | 6.842 | 4.485 | 0.100 | −0.100 | 10, 7, 7 |
| Ga 45 | 4.431 | 3.961 | 5.241 | 0.360 | +0.348 | 12, 8, 8 |
| Ga 46 | 2.216 | 12.994 | 5.184 | 0.357 | −0.019 | 8, 7, 7 |
| Ga 47 | 4.431 | 19.473 | 5.072 | 0.359 | −0.285 | 8, 6, 7 |
| Ga 48 | 4.431 | 26.413 | 5.703 | 0.350 | +0.262 | 10, 9, 9 |
| Ga 49 | 4.431 | 13.921 | 6.301 | 0.199 | +0.119 | 9, 6, 6 |
| Ga 50 | 4.431 | 11.443 | 5.568 | 0.700 | −0.644 | 9, 4, 6 |
| Ga 51 | 2.216 | 28.320 | 6.042 | 0.432 | −0.250 | 11, 8, 8 |
| Ga 52 | 2.216 | 24.986 | 6.479 | 0.197 | +0.166 | 10, 7, 7 |
| Ba 53 | 4.431 | 28.249 | −6.093 | 0.351 | −0.234 | 18, 11, 11 |
| Ba 54 | 4.431 | 16.422 | −4.759 | 0.452 | +0.296 | 19, 12, 12 |
| Ba 55 | 2.216 | 3.104 | −4.670 | 0.226 | +0.218 | 20, 14, 14 |
| Ba 56 | 4.431 | 8.862 | −3.806 | 0.101 | +0.005 | 17, 14, 12 |
| Ba 57 | 2.216 | 11.612 | −0.686 | held |  | 17, 17, 17 |
| Ba 58 | 4.431 | 17.645 | −0.156 | held |  | 19, 19, 19 |
| Ba 59 | 2.216 | 3.621 | 0.184 | held |  | 18, 18, 18 |
| Ba 60 | 4.431 | 21.620 | 2.048 | held |  | 19, 19, 20 |
| Ba 61 | 2.216 | 7.902 | 2.058 | held |  | 20, 19, 19 |
| Ba 62 | 4.431 | 13.865 | 2.618 | 0.103 | −0.092 | 17, 17, 17 |
| Ba 63 | 2.216 | 16.727 | 5.798 | 0.260 | −0.027 | 17, 11, 11 |
| Ba 64 | 4.431 | 22.643 | 6.343 | 0.142 | −0.012 | 19, 10, 10 |
| Ta 65 | 2.216 | 22.907 | −5.568 | 0.097 | −0.092 | 14, 10, 12 |
| Ta 66 | 2.216 | 20.292 | −5.008 | 0.120 | +0.067 | 13, 11, 11 |
| Ta 67 | 4.431 | 25.407 | −3.939 | 0.102 | −0.038 | 13, 13, 15 |
| Ta 68 | 4.431 | 22.400 | −3.883 | 0.053 | −0.025 | 14, 14, 14 |
| Ta 69 | 2.216 | 21.373 | −2.542 | 0.129 | +0.030 | 14, 14, 14 |
| Ta 70 | 4.431 | 27.496 | −1.997 | held |  | 14, 14, 14 |
| Ta 71 | 4.431 | 24.086 | −1.548 | held |  | 14, 14, 14 |
| Ta 72 | 2.216 | 25.903 | −1.441 | held |  | 14, 14, 14 |
| Ta 73 | 2.216 | 27.735 | 0.851 | held |  | 14, 14, 14 |
| Ta 74 | 2.216 | 25.049 | 1.570 | held |  | 13, 13, 13 |
| Ta 75 | 2.216 | 0.692 | 2.442 | 0.122 | −0.092 | 13, 13, 13 |
| Ta 76 | 4.431 | 27.337 | 2.597 | 0.034 | −0.006 | 14, 14, 14 |
| Ta 77 | 2.216 | 26.401 | 4.024 | 0.052 | +0.025 | 14, 14, 14 |
| Ta 78 | 2.216 | 2.740 | 4.269 | 0.279 | −0.245 | 14, 10, 10 |
| Ta 79 | 4.431 | 29.144 | 4.819 | 0.247 | −0.144 | 14, 12, 12 |
| Ta 80 | 4.431 | 1.176 | 4.990 | 0.181 | −0.080 | 14, 10, 10 |

These are the cut slab's bonds that have an atom within 2 Å of the outermost ones, with the same pairs of atoms after relaxing.

| Bond | Count | Mean and range as cut (Å) | Relaxed (Å) |
| --- | --- | --- | --- |
| Ba–Ba | 11 | 4.509 (4.40 to 4.67) | 4.606 (4.41 to 4.88) |
| Ba–Ga | 45 | 3.459 (3.12 to 3.63) | 3.552 (3.23 to 5.32) |
| Ba–Ta | 4 | 4.122 (3.82 to 4.45) | 4.166 (3.57 to 4.47) |
| Ga–Ga | 37 | 2.791 (2.55 to 3.21) | 2.795 (2.45 to 3.36) |
| Ga–Ta | 32 | 2.802 (2.62 to 3.08) | 2.800 (2.60 to 3.24) |
| Ta–Ta | 18 | 3.091 (2.76 to 3.54) | 3.070 (2.67 to 3.62) |

No surface stress is taken from this slab, since a held atom is under more than 0.5 eV/Å or has lost a neighbour.

By Tersoff and Hamann's rule, an STM's current follows the density of the states between the Fermi level and the bias, at the tip. The tip is set to follow the density that those states have on average 2.5 Å above the outermost atom, or 8 times their largest near 5 Å if that is more. From VASP's partial densities the program returned:

| States | Window on the slab's zero (eV) | Levels in it | Density followed (e/Å³) | Lowest and highest tip (Å) | Corrugation (Å) |
| --- | --- | --- | --- | --- | --- |
| filled | 0.90 to 1.40 | 50 | 2.74e−04 | −0.38 and 3.25 | 3.63 |
| empty | 1.40 to 1.90 | 42 | 2.06e−04 | −0.71 and 3.28 | 3.99 |

The tip is kept between −2.0 and 5 Å. An image that rests on few levels depends on the k-mesh.

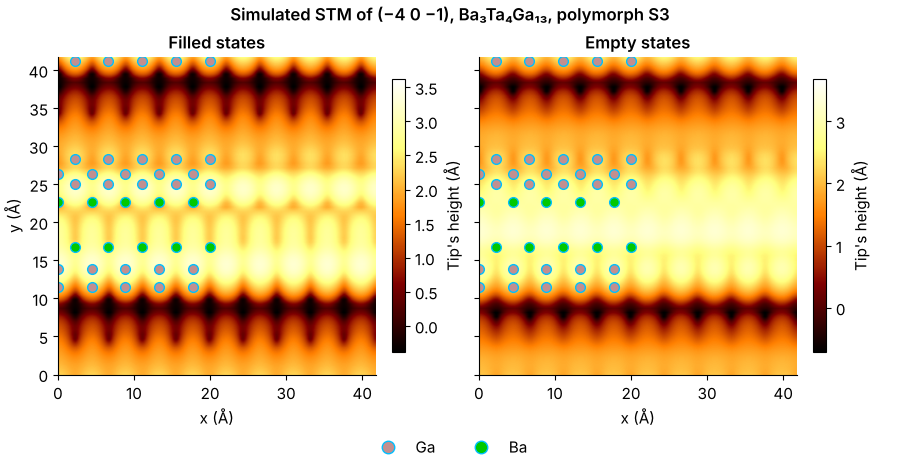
The (401) slab's upper side, which is (−4 0 −1), in a simulated constant-current STM, from its filled and empty states within 0.5 eV of the Fermi level. Heights are from the outermost atom, and the atoms within 1.2 Å of that are marked in the left half.

## What the slabs give

| Face | DFT (J/m²) | PET-MAD (J/m²) | Ratio | 2γ in DFT (meV/Å²) |
| --- | --- | --- | --- | --- |
| (401) | 1.121 | 1.147 | 0.98 | 139.9 |

The errors of (401) in J/m² are 0.017 for further relaxation. The error bars cover further relaxation. They don't cover the thickness, the mesh or the functional's own error.

The least work that parts the crystal along (401) is that of making two faces, 2γ = 2.242 J/m², or less once the slab is fully relaxed.

## Result

The one face calculated in r²SCAN+rVV10, (401), has 1.12 ± 0.02 J/m², with Ga and Ba outermost. Its cut breaks 7 Ga–Ta bonds, 11 Ga–Ga bonds, 6 Ba–Ba bonds, 26 Ba–Ga bonds, 1 Ba–Ta bond and 4 Ta–Ta bonds in each surface cell. Making two such faces takes at most 2γ = 2.24 J/m², or 140 meV/Å². PET-MAD gives 1.15 for it. The error bars cover further relaxation. They don't cover the thickness, the mesh or the functional's own error. In PET-MAD the 13 faces run from 0.73 to 1.40 J/m².

By PET-MAD's energies the equilibrium crystal has the most area on (100) (41% of its area), (010) (21%) and (1 1 −3) (18%), with a mean of 1.03 J/m².

## Limits

The faces are clean, in vacuum and at 0 K, and have the crystal's own composition. A rearrangement that one shake missed, a reconstruction in a larger cell, another termination or adsorbed molecules could lower them. The relaxation of (401) ended with forces of up to 0.57 eV/Å. Its next step was expected to gain 0.017 J/m², and later ones could gain more. (401) has one DFT point, at PET-MAD's geometry. The two sides of (401) differ, so its energy is their mean. (100) has no DFT value, since its run didn't finish. (4 0 −1) has no DFT value, since its run didn't finish. PET-MAD's lowest face, (100), has no DFT value, so the lowest in DFT may not be the lowest. Spin–orbit coupling is left out, though it is strong in Ta.



Further known sources of error: the slab's atoms that were held still.
